# Raman spectra of a single crystal: Ba12Zr2Ti2Si3Ge3Pb2O36, polymorph F1

The nominal charges in Ba12Zr2Ti2Si3Ge3Pb2O36 are Ba +2, Zr +4, Ti +4, Si +4, Ge +4, Pb +4 and O -2.

The state of this polymorph that was run is F1-1.

The modes are from r²SCAN+rVV10, and the response to a field from r²SCAN, in our DFT code.

A single crystal shows a mode's Raman tensor entry by entry. With the laser polarised along i and the analyser along j, a line's area goes as the square of the entry ij, summed over a degenerate mode's partners, times (ν₀ − ν)⁴ (n + 1)/ν, as in a powder. The tensors are those calculated for the Raman spectrum, in the Cartesian axes of the relaxed cell, and are printed in its log.

The largest area is that of the mode at 625 cm⁻¹ (A) in the geometry yy, where the squared entry is 57.0563 Å⁴/amu. With that as 100, at 532 nm and 300 K, the areas are:

| cm⁻¹ | Symmetry | xx | yy | zz | yz | xz | xy |
| --- | --- | --- | --- | --- | --- | --- | --- |
| 51.4 | A | 0.2 | 0.0 | 0.4 | 0.7 | 0.2 | 0.5 |
| 54.3 | A | 0.1 | 0.1 | 0.1 | 0.4 | 0.2 | 0.1 |
| 58.7 | A | 0.0 | 0.2 | 0.1 | 2.7 | 1.1 | 0.0 |
| 65.3 | A | 0.0 | 0.8 | 0.4 | 0.0 | 0.0 | 0.0 |
| 66.1 | A | 0.6 | 2.1 | 2.4 | 0.0 | 0.1 | 0.4 |
| 67.9 | A | 1.8 | 1.4 | 2.0 | 0.3 | 0.0 | 0.3 |
| 73.6 | A | 0.1 | 0.2 | 0.1 | 0.0 | 0.0 | 0.0 |
| 76.7 | A | 0.2 | 0.1 | 0.1 | 0.0 | 0.9 | 0.0 |
| 78.6 | A | 0.2 | 0.1 | 0.8 | 0.7 | 1.2 | 0.0 |
| 78.9 | A | 0.3 | 0.0 | 0.2 | 0.2 | 1.0 | 0.0 |
| 79.7 | A | 1.0 | 0.6 | 0.0 | 0.0 | 0.1 | 0.3 |
| 83.0 | A | 0.0 | 0.0 | 0.1 | 0.1 | 0.0 | 0.0 |
| 84.4 | A | 0.1 | 0.0 | 0.0 | 0.0 | 0.0 | 0.0 |
| 85.8 | A | 0.2 | 0.2 | 0.0 | 0.1 | 0.1 | 0.1 |
| 86.2 | A | 2.2 | 0.0 | 0.0 | 0.1 | 0.2 | 0.1 |
| 87.3 | A | 0.1 | 0.3 | 0.1 | 0.0 | 0.0 | 0.1 |
| 88.3 | A | 0.0 | 0.1 | 0.0 | 0.1 | 0.3 | 0.0 |
| 90.1 | A | 0.1 | 0.0 | 0.3 | 0.5 | 0.6 | 0.1 |
| 92.8 | A | 0.0 | 0.0 | 0.0 | 0.0 | 0.0 | 0.0 |
| 95.8 | A | 0.0 | 2.9 | 6.2 | 0.2 | 0.0 | 0.5 |
| 97.1 | A | 0.0 | 0.1 | 0.6 | 0.4 | 0.0 | 0.5 |
| 97.8 | A | 0.0 | 0.3 | 0.4 | 0.1 | 0.0 | 0.2 |
| 98.8 | A | 0.0 | 0.0 | 0.2 | 0.0 | 0.1 | 0.0 |
| 99.6 | A | 0.0 | 0.1 | 0.4 | 0.1 | 0.4 | 0.0 |
| 100.6 | A | 0.3 | 0.0 | 0.0 | 0.0 | 0.0 | 0.3 |
| 103.9 | A | 0.2 | 2.3 | 3.0 | 0.1 | 0.1 | 0.1 |
| 106.1 | A | 0.0 | 0.0 | 0.0 | 2.7 | 0.1 | 0.1 |
| 107.6 | A | 0.2 | 3.0 | 0.1 | 0.0 | 0.0 | 0.2 |
| 108.6 | A | 0.2 | 2.6 | 0.1 | 0.0 | 0.0 | 0.2 |
| 111.0 | A | 0.1 | 0.2 | 3.6 | 0.1 | 0.0 | 0.8 |
| 112.9 | A | 0.0 | 0.2 | 0.5 | 0.8 | 0.3 | 0.0 |
| 114.1 | A | 0.3 | 0.0 | 0.1 | 0.4 | 0.1 | 0.1 |
| 115.6 | A | 0.0 | 0.4 | 0.1 | 0.0 | 0.0 | 0.0 |
| 116.4 | A | 0.1 | 0.4 | 0.1 | 0.0 | 0.0 | 0.1 |
| 119.2 | A | 1.2 | 2.2 | 0.5 | 0.0 | 0.1 | 0.4 |
| 122.6 | A | 0.6 | 0.1 | 0.3 | 1.2 | 0.1 | 0.0 |
| 123.9 | A | 1.2 | 0.5 | 0.2 | 2.1 | 0.8 | 0.0 |
| 124.9 | A | 2.0 | 0.0 | 2.0 | 1.9 | 0.0 | 0.0 |
| 125.0 | A | 0.2 | 0.0 | 0.0 | 0.1 | 0.0 | 0.0 |
| 128.1 | A | 0.0 | 0.0 | 0.0 | 0.3 | 0.1 | 0.0 |
| 128.4 | A | 1.4 | 1.8 | 0.0 | 0.5 | 0.0 | 0.1 |
| 130.9 | A | 0.1 | 1.8 | 0.9 | 0.2 | 0.1 | 0.3 |
| 136.5 | A | 0.1 | 0.1 | 0.0 | 0.0 | 0.0 | 0.0 |
| 141.8 | A | 0.1 | 0.1 | 0.1 | 0.0 | 0.0 | 0.0 |
| 144.5 | A | 1.3 | 0.5 | 3.1 | 0.1 | 1.1 | 0.0 |
| 144.9 | A | 3.6 | 1.8 | 5.3 | 0.1 | 0.0 | 0.0 |
| 148.2 | A | 1.9 | 1.2 | 3.0 | 0.5 | 0.2 | 0.0 |
| 150.5 | A | 0.4 | 0.0 | 1.8 | 1.7 | 0.0 | 0.0 |
| 153.6 | A | 0.1 | 0.3 | 0.2 | 2.8 | 3.5 | 0.2 |
| 156.2 | A | 0.1 | 0.8 | 0.5 | 2.0 | 2.5 | 0.0 |
| 157.4 | A | 0.3 | 0.9 | 0.3 | 0.0 | 1.4 | 0.0 |
| 161.0 | A | 0.6 | 1.4 | 0.7 | 0.0 | 0.2 | 0.0 |
| 162.5 | A | 0.1 | 0.2 | 0.1 | 1.1 | 0.0 | 0.0 |
| 165.1 | A | 0.4 | 0.2 | 0.1 | 3.2 | 0.0 | 0.0 |
| 170.0 | A | 0.0 | 0.0 | 0.0 | 0.0 | 0.0 | 0.0 |
| 170.8 | A | 0.0 | 0.2 | 0.0 | 0.8 | 1.0 | 0.1 |
| 173.0 | A | 0.8 | 0.6 | 0.3 | 0.1 | 1.5 | 0.0 |
| 175.7 | A | 0.1 | 0.0 | 0.6 | 0.2 | 0.1 | 0.1 |
| 176.2 | A | 0.4 | 0.0 | 0.1 | 0.0 | 0.4 | 0.0 |
| 177.4 | A | 0.1 | 1.0 | 0.0 | 0.3 | 0.3 | 0.0 |
| 179.7 | A | 0.1 | 0.9 | 0.1 | 0.0 | 0.5 | 0.1 |
| 181.7 | A | 0.2 | 0.7 | 0.2 | 0.1 | 0.2 | 0.1 |
| 183.4 | A | 0.0 | 2.5 | 0.0 | 0.0 | 0.3 | 0.3 |
| 186.2 | A | 5.8 | 6.4 | 3.4 | 0.4 | 0.0 | 1.8 |
| 186.9 | A | 5.9 | 15.9 | 3.5 | 0.3 | 0.1 | 0.2 |
| 191.3 | A | 1.7 | 3.8 | 2.6 | 0.6 | 1.1 | 0.1 |
| 194.3 | A | 1.5 | 0.2 | 0.1 | 0.0 | 0.1 | 0.0 |
| 194.5 | A | 0.7 | 6.6 | 5.0 | 0.0 | 0.0 | 0.1 |
| 198.9 | A | 0.0 | 0.0 | 0.4 | 0.2 | 2.3 | 0.1 |
| 199.6 | A | 0.4 | 0.0 | 1.6 | 0.1 | 1.1 | 0.0 |
| 203.2 | A | 2.8 | 3.0 | 8.6 | 0.1 | 1.4 | 0.2 |
| 204.0 | A | 1.9 | 6.3 | 9.1 | 0.0 | 2.2 | 0.1 |
| 209.8 | A | 0.1 | 0.9 | 0.0 | 0.0 | 0.0 | 0.1 |
| 212.3 | A | 0.5 | 7.8 | 0.1 | 0.0 | 0.0 | 1.3 |
| 219.8 | A | 3.1 | 0.3 | 0.5 | 0.4 | 0.4 | 0.2 |
| 220.0 | A | 2.2 | 1.6 | 0.0 | 0.4 | 0.1 | 0.0 |
| 224.5 | A | 0.1 | 1.2 | 0.6 | 0.0 | 1.0 | 0.0 |
| 228.4 | A | 5.0 | 3.1 | 9.4 | 0.0 | 0.1 | 0.0 |
| 229.9 | A | 0.4 | 0.0 | 0.1 | 0.1 | 0.2 | 0.0 |
| 231.4 | A | 2.5 | 2.9 | 12.5 | 0.0 | 0.1 | 0.1 |
| 233.2 | A | 0.0 | 1.5 | 1.2 | 0.2 | 0.0 | 0.1 |
| 236.1 | A | 0.0 | 0.0 | 0.1 | 0.4 | 0.0 | 0.0 |
| 238.9 | A | 0.8 | 0.5 | 1.6 | 0.0 | 0.1 | 0.0 |
| 241.8 | A | 0.0 | 0.7 | 0.1 | 2.1 | 0.0 | 0.1 |
| 243.9 | A | 0.1 | 0.0 | 0.1 | 0.4 | 0.0 | 0.0 |
| 249.7 | A | 0.0 | 0.0 | 0.1 | 0.3 | 0.5 | 0.1 |
| 252.4 | A | 0.0 | 0.0 | 0.4 | 0.2 | 2.7 | 0.1 |
| 256.5 | A | 0.4 | 0.0 | 0.5 | 0.0 | 0.0 | 0.0 |
| 261.6 | A | 4.5 | 1.0 | 5.2 | 0.0 | 0.0 | 0.0 |
| 265.4 | A | 0.8 | 0.1 | 0.1 | 0.0 | 0.0 | 0.1 |
| 266.0 | A | 1.2 | 0.1 | 0.2 | 0.0 | 0.0 | 0.0 |
| 267.5 | A | 2.5 | 0.1 | 0.9 | 0.0 | 0.0 | 0.2 |
| 269.0 | A | 7.6 | 0.2 | 0.3 | 0.0 | 0.1 | 0.4 |
| 274.3 | A | 0.1 | 0.0 | 0.2 | 0.1 | 0.0 | 0.0 |
| 278.4 | A | 0.3 | 0.1 | 0.4 | 0.0 | 0.0 | 0.0 |
| 281.8 | A | 0.1 | 0.0 | 1.5 | 0.0 | 0.1 | 0.0 |
| 282.4 | A | 0.1 | 0.1 | 0.7 | 0.1 | 0.0 | 0.0 |
| 284.0 | A | 0.2 | 0.2 | 0.6 | 0.0 | 0.1 | 0.0 |
| 288.7 | A | 0.0 | 0.1 | 0.0 | 0.0 | 0.0 | 0.0 |
| 291.4 | A | 0.2 | 0.2 | 0.3 | 0.9 | 0.9 | 0.0 |
| 297.9 | A | 7.2 | 7.3 | 4.9 | 0.0 | 1.7 | 1.1 |
| 305.3 | A | 1.9 | 1.2 | 0.1 | 0.6 | 0.2 | 0.5 |
| 305.6 | A | 5.2 | 4.7 | 0.0 | 0.6 | 1.3 | 1.2 |
| 310.9 | A | 0.1 | 0.1 | 0.5 | 0.5 | 0.0 | 0.0 |
| 312.6 | A | 0.0 | 0.0 | 2.3 | 1.4 | 0.7 | 0.0 |
| 316.8 | A | 0.1 | 0.0 | 0.0 | 2.6 | 1.3 | 0.0 |
| 318.1 | A | 0.1 | 2.1 | 14.6 | 0.4 | 0.2 | 0.0 |
| 324.8 | A | 0.0 | 0.6 | 2.9 | 0.0 | 0.0 | 0.2 |
| 326.5 | A | 0.5 | 3.3 | 0.2 | 0.2 | 0.0 | 0.9 |
| 328.4 | A | 1.7 | 0.4 | 11.1 | 0.1 | 0.2 | 0.0 |
| 331.2 | A | 1.8 | 0.1 | 2.3 | 0.1 | 0.0 | 0.4 |
| 332.1 | A | 0.0 | 0.1 | 0.9 | 0.0 | 0.1 | 0.1 |
| 336.4 | A | 0.1 | 0.1 | 0.0 | 0.7 | 1.1 | 0.0 |
| 347.5 | A | 0.2 | 1.7 | 1.8 | 2.6 | 2.5 | 0.0 |
| 352.8 | A | 0.1 | 0.2 | 1.5 | 2.5 | 1.3 | 0.3 |
| 353.8 | A | 0.4 | 0.1 | 0.5 | 2.1 | 1.0 | 0.2 |
| 361.9 | A | 1.1 | 0.6 | 1.2 | 0.8 | 0.7 | 0.0 |
| 366.0 | A | 0.2 | 0.4 | 0.0 | 1.1 | 0.4 | 0.0 |
| 369.0 | A | 1.0 | 4.9 | 5.7 | 0.8 | 0.3 | 0.4 |
| 375.0 | A | 1.1 | 3.7 | 3.4 | 0.7 | 0.4 | 0.0 |
| 376.6 | A | 0.1 | 0.1 | 0.7 | 0.3 | 0.0 | 0.3 |
| 383.9 | A | 0.7 | 0.7 | 0.0 | 0.4 | 0.4 | 0.0 |
| 388.4 | A | 0.1 | 0.0 | 0.0 | 1.3 | 0.2 | 0.0 |
| 390.7 | A | 2.1 | 1.2 | 2.0 | 0.0 | 1.1 | 0.1 |
| 397.5 | A | 2.9 | 0.2 | 1.7 | 0.1 | 0.2 | 0.0 |
| 403.0 | A | 1.2 | 0.0 | 0.0 | 0.2 | 0.0 | 0.0 |
| 406.6 | A | 1.0 | 0.4 | 0.0 | 0.2 | 0.2 | 0.0 |
| 414.4 | A | 1.1 | 0.1 | 0.8 | 0.5 | 0.0 | 0.0 |
| 416.3 | A | 0.7 | 0.7 | 0.0 | 0.0 | 0.2 | 0.0 |
| 421.1 | A | 1.1 | 0.9 | 2.1 | 0.0 | 0.1 | 0.0 |
| 424.5 | A | 3.3 | 1.4 | 2.6 | 0.3 | 0.9 | 0.1 |
| 433.0 | A | 1.5 | 0.3 | 1.0 | 3.9 | 5.3 | 0.0 |
| 440.0 | A | 0.9 | 0.4 | 0.1 | 0.1 | 0.1 | 0.0 |
| 458.3 | A | 5.7 | 8.5 | 0.0 | 0.0 | 0.0 | 0.0 |
| 463.3 | A | 0.0 | 0.0 | 0.0 | 0.1 | 0.0 | 0.0 |
| 468.2 | A | 0.2 | 0.0 | 0.7 | 2.7 | 0.8 | 0.0 |
| 476.1 | A | 1.0 | 0.5 | 1.6 | 0.5 | 0.0 | 0.0 |
| 477.9 | A | 2.8 | 1.1 | 4.2 | 1.4 | 0.1 | 0.0 |
| 496.8 | A | 0.6 | 0.1 | 0.1 | 0.0 | 0.0 | 0.1 |
| 507.4 | A | 0.0 | 0.0 | 0.0 | 0.0 | 0.0 | 0.0 |
| 521.8 | A | 10.1 | 0.2 | 0.4 | 0.0 | 0.0 | 3.2 |
| 524.3 | A | 0.0 | 0.0 | 0.0 | 0.9 | 0.4 | 0.1 |
| 529.3 | A | 0.5 | 0.0 | 0.0 | 0.0 | 0.0 | 0.2 |
| 542.4 | A | 0.1 | 1.4 | 1.6 | 0.2 | 0.0 | 0.2 |
| 561.4 | A | 1.9 | 2.0 | 1.2 | 0.0 | 0.0 | 0.1 |
| 568.2 | A | 0.1 | 0.3 | 0.2 | 0.0 | 0.0 | 0.0 |
| 581.3 | A | 0.2 | 0.2 | 0.2 | 0.1 | 0.0 | 0.1 |
| 601.1 | A | 0.0 | 0.4 | 0.2 | 0.0 | 0.0 | 0.1 |
| 624.7 | A | 94.3 | 100.0 | 75.5 | 0.2 | 0.1 | 0.7 |
| 646.2 | A | 0.0 | 0.0 | 0.1 | 8.7 | 6.4 | 0.0 |
| 648.0 | A | 1.4 | 2.6 | 1.7 | 3.6 | 2.5 | 0.0 |
| 669.7 | A | 0.0 | 1.6 | 6.6 | 1.2 | 0.0 | 1.4 |
| 675.9 | A | 0.2 | 4.3 | 14.4 | 0.0 | 0.0 | 1.9 |
| 679.9 | A | 2.2 | 0.4 | 0.4 | 0.8 | 0.7 | 0.2 |
| 702.6 | A | 8.3 | 8.6 | 15.5 | 0.0 | 0.1 | 0.1 |
| 718.0 | A | 0.2 | 0.3 | 0.2 | 2.3 | 0.7 | 0.0 |
| 748.4 | A | 0.9 | 0.8 | 6.5 | 0.6 | 0.1 | 2.6 |
| 760.5 | A | 6.3 | 4.6 | 8.2 | 0.0 | 0.0 | 0.0 |
| 769.1 | A | 1.1 | 0.4 | 0.6 | 0.0 | 0.0 | 0.0 |
| 775.3 | A | 5.7 | 2.7 | 2.1 | 0.3 | 0.5 | 0.2 |
| 785.6 | A | 0.8 | 0.5 | 0.2 | 0.0 | 0.0 | 0.3 |
| 798.6 | A | 0.7 | 5.1 | 1.5 | 0.0 | 0.0 | 0.4 |
| 803.6 | A | 0.5 | 0.6 | 0.2 | 0.2 | 0.1 | 0.5 |
| 806.7 | A | 0.3 | 0.6 | 0.6 | 0.5 | 0.0 | 0.0 |
| 813.0 | A | 0.1 | 0.1 | 0.1 | 0.1 | 0.0 | 0.0 |
| 822.0 | A | 2.4 | 6.5 | 2.6 | 0.0 | 0.0 | 0.1 |
| 843.3 | A | 0.0 | 0.2 | 0.1 | 4.1 | 0.9 | 0.1 |
| 845.4 | A | 0.4 | 0.1 | 0.2 | 0.0 | 0.1 | 0.0 |
| 856.4 | A | 2.9 | 3.0 | 3.5 | 9.6 | 2.3 | 0.0 |
| 862.3 | A | 14.6 | 15.3 | 13.6 | 1.4 | 0.3 | 0.3 |
| 872.6 | A | 0.1 | 0.0 | 0.8 | 0.0 | 0.0 | 0.0 |
| 880.0 | A | 4.0 | 1.0 | 2.1 | 0.2 | 0.0 | 0.3 |
| 881.1 | A | 1.1 | 1.2 | 0.8 | 0.0 | 0.0 | 0.1 |
| 891.9 | A | 8.7 | 10.4 | 10.7 | 0.0 | 0.0 | 0.4 |
| 991.9 | A | 0.1 | 3.2 | 0.4 | 0.0 | 0.0 | 0.1 |
| 1007.8 | A | 0.0 | 0.0 | 0.0 | 0.7 | 0.4 | 0.0 |
| 1022.6 | A | 0.1 | 0.1 | 0.2 | 1.5 | 0.9 | 0.0 |

The polar modes' values are for transverse waves, and a geometry that makes a longitudinal or an oblique wave would shift them.

The Raman tensors are static ones, which hold for a laser well below the crystal's electronic transitions. On its k-mesh, r²SCAN+rVV10 gives a gap of 2.72 eV and a smallest direct gap of 2.73 eV. The r²SCAN run for the field gives a gap of 2.73 eV on its own mesh. HSE06 gives 3.77 eV, on the mesh of its run in a field. The laser's 2.33 eV is 0.39 eV below the smallest calculated gap, where the approach to resonance can already strengthen some lines more than others.

These gaps are only a guide to where absorption starts, since semilocal functionals tend to make gaps too small, a k-mesh can miss the band edges, and excitons are left out. The modes' frequencies and symmetries don't depend on the laser, but the strengths are those of scattering far from resonance, and a spectrum measured with this laser may have different ones.

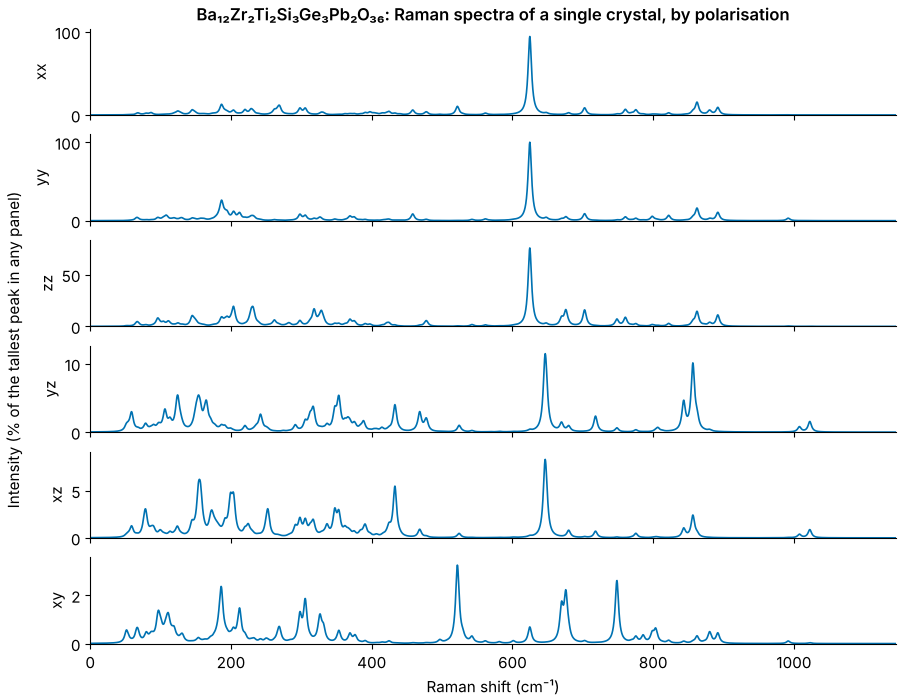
The Raman spectra of a single crystal of polymorph F1 of Ba12Zr2Ti2Si3Ge3Pb2O36 at 532 nm and 300 K, with resonance left out. Each panel's two letters are the Cartesian axes along which the incoming and the scattered light are polarised, and each has its own scale. Lines are drawn 6 cm⁻¹ wide.
